# Piezoelectricity, polarisation and second harmonics: Lu3B8Sb5O24, polymorph S11

The nominal charges in Lu3B8Sb5O24 are Lu +3, B +3, Sb +3 and O -2.

## Strained cells

The point group 1 has no inversion centre, so a strain can polarise the crystal. The relaxed cell was strained in each of the six ways, in both senses, with the atoms held at their fractional places. Each cell gave its polarisation as a Berry phase, its stress and its forces, in r²SCAN+rVV10 in our DFT code, on a mesh of 4×4×4 k-points. Shears are engineering strains, and a positive stress is a tension. The phases are along the cell's three vectors, in cycles, and only their changes mean anything. For each cell our DFT code printed the axis, the mesh, and the electronic, ionic and total phases, and returned the stress in GPa, as xx, yy, zz, yz, xz and xy, and the forces in eV/Å:

```
strain xx +1%
b1 4×4×4 0.63322668 129.78114594 130.41437262
b2 4×4×4 0.52394929 139.41846486 139.94241415
b3 4×4×4 0.48523383 137.25990733 137.74514116
stress 2.6335 0.9462 1.0758 -0.2189 -0.2207 -0.3164
B1 0.02500 -0.03182 0.08494
B2 -0.00494 0.00572 0.02200
B3 0.00190 -0.01129 0.00029
B4 0.08777 -0.09658 0.06365
B5 0.02586 -0.07241 0.05484
B6 0.01323 -0.01565 0.01695
B7 0.00404 -0.02961 0.08344
B8 0.00506 -0.06531 0.00072
O1 -0.09940 -0.01939 0.05746
O2 -0.11231 -0.01304 0.00554
O3 0.17021 -0.08442 -0.09701
O4 0.22792 -0.09310 -0.13656
O5 -0.08082 0.05227 0.01188
O6 0.04223 0.04197 0.01985
O7 -0.29824 0.18064 0.00985
O8 -0.00457 0.00324 -0.00698
O9 -0.02206 -0.04093 -0.00722
O10 -0.01974 -0.00713 -0.02960
O11 -0.23013 0.12178 0.00527
O12 -0.05058 -0.01820 -0.00857
O13 -0.06031 -0.02167 0.04679
O14 0.09097 -0.04278 0.04437
O15 0.18635 -0.07689 -0.09557
O16 0.21731 -0.05312 -0.09544
O17 -0.18698 0.14102 0.04606
O18 0.01387 0.02353 0.00582
O19 0.08054 0.03535 0.02057
O20 -0.01508 -0.00090 -0.02045
O21 -0.22008 0.15666 0.02451
O22 -0.01778 0.02634 0.08573
O23 -0.01858 -0.01516 -0.00029
O24 -0.03066 -0.02354 -0.00798
Sb1 0.08181 0.09444 -0.11652
Sb2 0.20077 -0.00100 -0.01364
Sb3 0.10653 -0.09715 0.03627
Sb4 0.14192 0.01317 -0.05139
Sb5 -0.21635 0.00724 -0.01054
Lu1 -0.02204 0.01341 0.00076
Lu2 -0.04275 0.02299 -0.01026
Lu3 0.03009 -0.00867 -0.03952

strain xx -1%
b1 4×4×4 0.63776089 129.78114594 130.41890683
b2 4×4×4 0.51294998 139.41846486 139.93141484
b3 4×4×4 0.49460755 137.25990733 137.75451488
stress -2.8070 -1.0015 -1.1468 0.2405 0.2270 0.3426
B1 -0.03359 0.03976 -0.10029
B2 0.00594 -0.00402 -0.01815
B3 -0.00373 0.00842 0.00636
B4 -0.08951 0.10583 -0.07300
B5 -0.02837 0.07668 -0.05946
B6 -0.01103 0.00817 -0.01041
B7 -0.00707 0.03464 -0.09333
B8 -0.00479 0.06422 -0.00667
O1 0.10074 0.02556 -0.06714
O2 0.12689 0.02066 -0.01322
O3 -0.17745 0.09109 0.10425
O4 -0.23785 0.09994 0.14547
O5 0.09306 -0.06377 -0.00662
O6 -0.04254 -0.04630 -0.02392
O7 0.31731 -0.19625 -0.00901
O8 0.00348 -0.00014 0.00846
O9 0.02260 0.04039 0.00737
O10 0.02250 0.00376 0.02897
O11 0.24782 -0.13639 -0.00328
O12 0.05217 0.01573 0.01813
O13 0.06207 0.02533 -0.05506
O14 -0.09589 0.04999 -0.05354
O15 -0.19182 0.08389 0.10556
O16 -0.23536 0.05714 0.10609
O17 0.19741 -0.15413 -0.04919
O18 -0.01634 -0.02068 -0.00168
O19 -0.08264 -0.04647 -0.01463
O20 0.01801 0.00141 0.01899
O21 0.22907 -0.16541 -0.02817
O22 0.01822 -0.03156 -0.08548
O23 0.01718 0.01971 0.00086
O24 0.02768 0.01724 0.01847
Sb1 -0.09465 -0.10136 0.12635
Sb2 -0.21450 0.00651 0.00893
Sb3 -0.11412 0.10632 -0.03670
Sb4 -0.14575 -0.01146 0.04860
Sb5 0.22894 -0.00052 0.00842
Lu1 0.02764 -0.01210 -0.00008
Lu2 0.04616 -0.02345 0.00749
Lu3 -0.03788 0.01164 0.04025

strain yy +1%
b1 4×4×4 0.63818169 129.78114594 130.41932763
b2 4×4×4 0.51111962 139.41846486 139.92958448
b3 4×4×4 0.48917187 137.25990733 137.74907920
stress 0.9483 2.8919 1.2407 -0.0848 -0.0839 -0.3929
B1 0.01307 0.01775 0.00216
B2 -0.07471 0.10238 0.08391
B3 -0.02238 0.11048 0.05460
B4 0.06471 -0.02994 -0.00708
B5 0.09077 -0.08729 -0.04200
B6 -0.04248 0.02421 0.11698
B7 0.04891 -0.02977 0.00774
B8 0.03306 0.13944 0.01226
O1 -0.06567 0.24234 -0.13051
O2 0.04024 0.13220 -0.05634
O3 -0.03020 -0.13549 0.04288
O4 0.02688 0.05706 0.01925
O5 -0.00240 0.01404 0.02921
O6 -0.00462 0.13979 0.05858
O7 -0.12924 0.08476 -0.03744
O8 0.07571 -0.36054 0.05382
O9 0.12890 -0.38259 -0.04226
O10 0.02770 -0.05047 0.03732
O11 -0.07352 0.02998 -0.00597
O12 0.04883 -0.09666 0.11113
O13 -0.07274 0.19265 -0.10805
O14 0.00294 0.17997 -0.12269
O15 0.02183 -0.01503 0.02480
O16 -0.02471 -0.12382 0.02837
O17 -0.12630 0.08962 -0.03933
O18 -0.02234 -0.39649 0.00757
O19 0.05804 -0.01143 0.06270
O20 0.03610 -0.05734 0.03770
O21 -0.18043 0.13390 -0.06381
O22 -0.02822 0.11824 0.08390
O23 0.08686 -0.31611 -0.03235
O24 0.06530 -0.10962 0.12412
Sb1 -0.03574 0.20421 -0.03411
Sb2 0.07757 0.08900 -0.10008
Sb3 0.02070 -0.18860 -0.01098
Sb4 0.06848 0.09740 -0.10419
Sb5 -0.09869 0.15900 -0.00165
Lu1 0.01913 0.01449 -0.04388
Lu2 -0.01367 0.03843 -0.01324
Lu3 -0.00765 -0.02014 -0.00303

strain yy -1%
b1 4×4×4 0.63272782 129.78114594 130.41387376
b2 4×4×4 0.52588644 139.41846486 139.94435130
b3 4×4×4 0.49068928 137.25990733 137.75059661
stress -0.9992 -3.0760 -1.3197 0.0762 0.0850 0.4173
B1 -0.01414 -0.01642 -0.00821
B2 0.08618 -0.12026 -0.09135
B3 0.02912 -0.14279 -0.05400
B4 -0.06540 0.02531 0.01216
B5 -0.10074 0.08627 0.05039
B6 0.05242 -0.04830 -0.12396
B7 -0.05261 0.03019 -0.00654
B8 -0.03237 -0.17542 -0.02533
O1 0.06711 -0.25100 0.13678
O2 -0.04281 -0.13697 0.06177
O3 0.03916 0.14540 -0.05265
O4 -0.02773 -0.06275 -0.02521
O5 0.00497 -0.01571 -0.03046
O6 0.00190 -0.13778 -0.05886
O7 0.13504 -0.08572 0.04086
O8 -0.08688 0.39729 -0.05713
O9 -0.14385 0.40985 0.04359
O10 -0.03256 0.06474 -0.03279
O11 0.07672 -0.03302 0.00893
O12 -0.04869 0.10340 -0.11853
O13 0.07603 -0.20335 0.11448
O14 -0.00381 -0.18462 0.12747
O15 -0.02203 0.01198 -0.02591
O16 0.02653 0.13198 -0.03472
O17 0.13163 -0.09318 0.04149
O18 0.02330 0.43826 -0.00442
O19 -0.05950 0.01089 -0.06637
O20 -0.04013 0.07625 -0.03394
O21 0.19069 -0.13488 0.06717
O22 0.02407 -0.11904 -0.07767
O23 -0.10011 0.34855 0.03500
O24 -0.07037 0.11146 -0.13094
Sb1 0.04106 -0.22106 0.03196
Sb2 -0.08644 -0.09516 0.10684
Sb3 -0.01857 0.19616 0.01304
Sb4 -0.07195 -0.10522 0.10954
Sb5 0.10873 -0.17123 -0.00100
Lu1 -0.01780 -0.01860 0.04713
Lu2 0.01727 -0.04112 0.01064
Lu3 0.00655 0.02562 0.00078

strain zz +1%
b1 4×4×4 0.63237063 129.78114594 130.41351657
b2 4×4×4 0.51525816 139.41846486 139.93372302
b3 4×4×4 0.50313721 137.25990733 137.76304454
stress 1.0801 1.2424 3.3529 -0.2723 -0.3637 -0.1541
B1 -0.10215 0.07969 -0.02469
B2 -0.00452 -0.10451 -0.02964
B3 0.05128 -0.13133 0.05358
B4 -0.05534 0.04385 -0.02309
B5 -0.06932 0.05837 -0.03513
B6 0.00263 -0.12824 -0.05188
B7 -0.08468 0.08762 0.01655
B8 0.04490 -0.11437 -0.03267
O1 -0.04443 0.14624 -0.24054
O2 0.10742 0.08291 -0.17777
O3 0.10788 0.01040 -0.11734
O4 0.17999 0.03017 -0.19547
O5 -0.01071 -0.09324 0.37541
O6 -0.10052 0.05199 0.26870
O7 -0.01037 -0.00511 0.04337
O8 -0.01937 -0.00999 0.11367
O9 0.00914 -0.07089 -0.05003
O10 -0.02734 0.04162 0.34847
O11 -0.00077 0.00219 0.12476
O12 -0.03441 -0.13788 0.13811
O13 -0.04521 0.11801 -0.24687
O14 0.08965 0.14135 -0.28687
O15 0.15993 -0.01847 -0.23208
O16 0.09332 0.01971 -0.08021
O17 0.01596 0.00450 0.10740
O18 -0.04172 -0.01278 0.07283
O19 -0.04615 -0.13017 0.28192
O20 -0.04258 0.03357 0.40832
O21 -0.03368 0.01881 -0.02880
O22 -0.14960 0.09018 0.23112
O23 0.00466 -0.01506 0.03252
O24 -0.04128 -0.15647 0.18001
Sb1 -0.03115 0.06668 -0.20326
Sb2 0.09948 0.00868 -0.14572
Sb3 0.01655 -0.10424 -0.10450
Sb4 0.08353 0.00522 -0.20920
Sb5 -0.09409 0.04890 -0.17674
Lu1 0.05243 -0.00405 -0.02440
Lu2 -0.00562 0.03557 -0.01191
Lu3 -0.02375 0.01060 -0.06795

strain zz -1%
b1 4×4×4 0.63871019 129.78114594 130.41985613
b2 4×4×4 0.52174479 139.41846486 139.94020965
b3 4×4×4 0.47662718 137.25990733 137.73653451
stress -1.1422 -1.3181 -3.5678 0.2831 0.3734 0.1667
B1 0.11561 -0.09244 0.03656
B2 0.00163 0.12307 0.05412
B3 -0.05945 0.14666 -0.04543
B4 0.06185 -0.05486 0.03144
B5 0.07235 -0.07142 0.04493
B6 -0.00550 0.13673 0.08533
B7 0.09298 -0.10157 -0.00484
B8 -0.04771 0.12584 0.02975
O1 0.04389 -0.15321 0.24990
O2 -0.11531 -0.08786 0.18844
O3 -0.11145 -0.01027 0.12228
O4 -0.19199 -0.03154 0.20438
O5 0.01258 0.10348 -0.40883
O6 0.11352 -0.05954 -0.29341
O7 0.00815 0.00902 -0.04720
O8 0.02178 0.00369 -0.12530
O9 -0.00351 0.06618 0.04882
O10 0.03073 -0.04852 -0.38399
O11 -0.00647 0.00148 -0.14068
O12 0.03853 0.15167 -0.14823
O13 0.04675 -0.12871 0.26004
O14 -0.09754 -0.15044 0.30276
O15 -0.17080 0.02252 0.24916
O16 -0.10131 -0.02103 0.08391
O17 -0.02402 -0.00053 -0.12366
O18 0.04357 0.00810 -0.07841
O19 0.04860 0.14348 -0.30400
O20 0.04916 -0.03529 -0.44949
O21 0.03294 -0.01279 0.02664
O22 0.16235 -0.09947 -0.24176
O23 -0.00110 0.01083 -0.04009
O24 0.04113 0.16689 -0.19059
Sb1 0.03626 -0.07535 0.21945
Sb2 -0.10973 -0.00267 0.15232
Sb3 -0.01681 0.11439 0.11991
Sb4 -0.08758 0.00005 0.22023
Sb5 0.10496 -0.05163 0.19461
Lu1 -0.05642 0.00358 0.02320
Lu2 0.00540 -0.03994 0.00687
Lu3 0.02199 -0.00859 0.07087

strain yz +2%
b1 4×4×4 0.63479585 129.78114594 130.41594179
b2 4×4×4 0.52726665 139.41846486 139.94573151
b3 4×4×4 0.48619445 137.25990733 137.74610178
stress -0.4904 -0.2296 -0.6389 2.7200 -0.4573 -0.2782
B1 -0.08681 0.00226 0.22019
B2 -0.02046 0.29169 -0.31611
B3 0.03475 0.20813 -0.34661
B4 -0.02595 -0.09833 0.14263
B5 0.01645 -0.17226 0.17358
B6 -0.03034 0.37720 -0.32625
B7 -0.13551 -0.04489 0.26845
B8 0.16600 0.13185 -0.32137
O1 0.12810 -0.37365 0.41839
O2 -0.16942 -0.25525 0.22057
O3 0.06559 0.04287 -0.02081
O4 0.10881 -0.00732 -0.00033
O5 -0.04177 0.05607 -0.22795
O6 -0.12426 0.10806 0.15619
O7 0.05321 -0.04303 0.01453
O8 0.00804 0.14767 -0.02033
O9 0.04539 -0.10320 -0.15501
O10 -0.05366 0.05197 0.08207
O11 0.03454 -0.00445 0.05232
O12 -0.02364 0.25722 -0.30536
O13 0.13813 -0.31128 0.35652
O14 -0.06998 -0.35992 0.35478
O15 0.11797 -0.00354 -0.09756
O16 0.03099 0.03231 -0.00576
O17 0.04468 -0.05481 0.06262
O18 0.04536 0.03279 -0.02173
O19 -0.05765 0.16640 -0.30441
O20 -0.04703 0.06233 0.01536
O21 0.04726 -0.07658 0.08551
O22 -0.13737 0.17316 0.19776
O23 0.04327 -0.05357 -0.07049
O24 -0.04685 0.29013 -0.35456
Sb1 -0.01985 0.01658 0.18011
Sb2 -0.06188 -0.19297 -0.04888
Sb3 0.00971 -0.03839 -0.22916
Sb4 -0.04604 -0.21450 -0.06515
Sb5 0.04613 0.08966 0.11106
Lu1 -0.03464 -0.07223 -0.02057
Lu2 0.01477 -0.03960 0.11204
Lu3 0.03396 -0.01855 0.03369

strain yz -2%
b1 4×4×4 0.63624391 129.78114594 130.41738985
b2 4×4×4 0.50939014 139.41846486 139.92785500
b3 4×4×4 0.49404513 137.25990733 137.75395246
stress 0.4275 0.0931 0.4719 -2.7160 0.4649 0.3018
B1 0.09223 -0.00548 -0.21974
B2 0.01503 -0.26064 0.30183
B3 -0.03620 -0.18980 0.32820
B4 0.02863 0.07819 -0.11650
B5 -0.01833 0.15208 -0.14266
B6 0.02812 -0.35444 0.30639
B7 0.13703 0.03337 -0.25101
B8 -0.16261 -0.12015 0.30712
O1 -0.12006 0.34631 -0.39468
O2 0.15670 0.24325 -0.20427
O3 -0.05547 -0.02776 0.01004
O4 -0.11106 -0.00069 -0.00907
O5 0.04085 -0.05428 0.21625
O6 0.12810 -0.11935 -0.16680
O7 -0.05148 0.04413 -0.01773
O8 -0.00801 -0.14191 0.00418
O9 -0.04677 0.10465 0.14994
O10 0.05448 -0.05745 -0.09150
O11 -0.03276 0.00349 -0.05561
O12 0.02191 -0.23263 0.27661
O13 -0.12763 0.28442 -0.33261
O14 0.06309 0.33825 -0.32887
O15 -0.11898 0.00382 0.09384
O16 -0.02746 -0.01887 -0.00306
O17 -0.04246 0.05401 -0.06658
O18 -0.04084 -0.02730 0.01032
O19 0.05149 -0.15734 0.28015
O20 0.04950 -0.06472 -0.02468
O21 -0.04116 0.08420 -0.08246
O22 0.14419 -0.18142 -0.20223
O23 -0.04598 0.05637 0.05853
O24 0.04007 -0.26670 0.32654
Sb1 0.02581 -0.02677 -0.17084
Sb2 0.04069 0.18650 0.07054
Sb3 -0.01369 0.05287 0.25151
Sb4 0.03167 0.20471 0.09014
Sb5 -0.03503 -0.09248 -0.10266
Lu1 0.03582 0.08115 0.03308
Lu2 -0.00797 0.03469 -0.10490
Lu3 -0.04144 0.01370 -0.02671

strain xz +2%
b1 4×4×4 0.63240277 129.78114594 130.41354871
b2 4×4×4 0.52134727 139.41846486 139.93981213
b3 4×4×4 0.48875092 137.25990733 137.74865825
stress -0.5064 -0.1987 -0.8013 -0.4496 2.2844 -0.5229
B1 0.28037 -0.10599 -0.28700
B2 -0.02224 0.00320 0.03867
B3 -0.08710 0.00180 0.16407
B4 0.26625 -0.03269 -0.17861
B5 0.24286 -0.03057 -0.20454
B6 -0.02440 0.00486 0.03417
B7 0.30694 -0.14543 -0.20244
B8 -0.05734 0.12430 0.07227
O1 0.08500 0.10904 -0.14955
O2 -0.01289 -0.07841 0.17008
O3 -0.31391 0.02724 0.28066
O4 -0.37810 0.10482 0.43839
O5 0.02096 -0.03734 -0.05187
O6 0.09559 -0.11737 -0.22897
O7 0.01659 0.07211 -0.03254
O8 0.00072 0.02722 0.00165
O9 -0.00034 0.05347 0.03876
O10 -0.00773 -0.07576 -0.11434
O11 0.04599 0.01964 -0.03843
O12 -0.04146 0.00564 -0.08386
O13 0.05653 0.09807 -0.11556
O14 0.02900 -0.03349 0.17784
O15 -0.29048 0.12702 0.41111
O16 -0.30784 -0.02810 0.24535
O17 0.09195 0.03003 0.01069
O18 0.02521 0.04259 -0.05575
O19 -0.00586 -0.07039 -0.03085
O20 -0.01488 -0.06701 -0.12784
O21 0.02863 0.05692 -0.07349
O22 0.20280 -0.12783 -0.31782
O23 0.00846 0.04193 0.02364
O24 -0.03928 -0.00860 -0.04868
Sb1 -0.26287 -0.01250 -0.04300
Sb2 -0.00164 -0.00999 0.26899
Sb3 0.14353 0.01893 0.03518
Sb4 -0.04583 -0.01229 0.14931
Sb5 -0.01310 0.07385 -0.23064
Lu1 -0.01358 -0.09798 0.15951
Lu2 -0.01499 -0.02889 -0.00146
Lu3 0.00850 0.07795 -0.10306

strain xz -2%
b1 4×4×4 0.63837716 129.78114594 130.41952310
b2 4×4×4 0.51560318 139.41846486 139.93406804
b3 4×4×4 0.49168246 137.25990733 137.75158979
stress 0.3894 0.1389 0.6729 0.4725 -2.2759 0.5361
B1 -0.25657 0.09818 0.25125
B2 0.02765 0.00072 -0.03575
B3 0.08084 -0.00223 -0.14548
B4 -0.23719 0.03035 0.16378
B5 -0.21755 0.02430 0.18656
B6 0.02963 -0.01010 -0.02820
B7 -0.27791 0.13888 0.17254
B8 0.05400 -0.11047 -0.07187
O1 -0.07922 -0.10052 0.13485
O2 0.02478 0.07727 -0.16149
O3 0.28771 -0.02161 -0.26033
O4 0.34598 -0.09502 -0.41150
O5 -0.01766 0.03435 0.05140
O6 -0.09543 0.10788 0.21087
O7 -0.01995 -0.06889 0.02518
O8 -0.00175 -0.02537 -0.00270
O9 0.00597 -0.05514 -0.03370
O10 0.01101 0.07516 0.11749
O11 -0.04642 -0.02264 0.02718
O12 0.05264 -0.00288 0.08834
O13 -0.05517 -0.09602 0.10740
O14 -0.03544 0.04232 -0.18467
O15 0.26518 -0.11205 -0.38061
O16 0.27555 0.02720 -0.22761
O17 -0.09523 -0.03127 -0.02577
O18 -0.02995 -0.04190 0.05925
O19 -0.00154 0.06952 0.02925
O20 0.02029 0.06856 0.12900
O21 -0.03102 -0.05305 0.06775
O22 -0.19600 0.11546 0.29751
O23 -0.00648 -0.03926 -0.02066
O24 0.03899 0.00798 0.05365
Sb1 0.24701 -0.00384 0.06638
Sb2 -0.01299 0.01694 -0.26345
Sb3 -0.14354 -0.01031 -0.03520
Sb4 0.04373 0.01284 -0.14411
Sb5 0.02292 -0.07575 0.24473
Lu1 0.00202 0.09231 -0.15512
Lu2 0.01479 0.02099 0.00210
Lu3 0.00630 -0.08286 0.10179

strain xy +2%
b1 4×4×4 0.64232564 129.78114594 130.42347158
b2 4×4×4 0.51778924 139.41846486 139.93625410
b3 4×4×4 0.49159967 137.25990733 137.75150700
stress -0.7084 -0.8517 -0.3512 -0.2789 -0.5296 1.9090
B1 -0.13270 0.08461 -0.02635
B2 0.07197 -0.15109 0.03687
B3 0.02957 -0.11721 -0.00093
B4 -0.32226 0.15649 -0.00397
B5 -0.25542 0.20420 0.03285
B6 0.04433 -0.09899 0.06390
B7 -0.15413 0.16458 -0.11132
B8 -0.10515 -0.01089 0.13580
O1 -0.02114 -0.14866 0.06289
O2 -0.03055 0.10839 -0.08693
O3 -0.18270 -0.02758 0.05219
O4 -0.16133 0.07117 0.10252
O5 0.06652 -0.04508 -0.06778
O6 0.08648 -0.00391 -0.11593
O7 0.47454 -0.30450 0.08806
O8 -0.04286 0.22432 0.03474
O9 -0.13020 0.28772 0.03965
O10 -0.00108 0.01015 -0.06435
O11 0.32496 -0.18852 0.05193
O12 -0.02363 0.07248 -0.01445
O13 -0.00139 -0.15133 0.06827
O14 -0.07034 0.06482 -0.04932
O15 -0.16600 0.05083 0.10174
O16 -0.12144 -0.04153 -0.00254
O17 0.40285 -0.29507 0.06623
O18 0.00395 0.02138 0.07198
O19 0.09031 0.10324 -0.08563
O20 -0.01458 0.01293 -0.08765
O21 0.40620 -0.40402 0.05659
O22 0.07374 -0.07755 -0.14634
O23 -0.08173 0.20789 0.03643
O24 -0.01724 0.10412 -0.04588
Sb1 0.17590 -0.07854 -0.08508
Sb2 0.02846 0.17982 -0.07795
Sb3 -0.19845 0.03191 0.01676
Sb4 0.04033 0.15260 -0.03041
Sb5 -0.01415 -0.22217 0.04337
Lu1 -0.04026 0.07710 -0.10236
Lu2 -0.02692 0.02474 -0.02224
Lu3 -0.00444 -0.04883 0.06466

strain xy -2%
b1 4×4×4 0.62867402 129.78114594 130.40981996
b2 4×4×4 0.51865524 139.41846486 139.93712010
b3 4×4×4 0.48826382 137.25990733 137.74817115
stress 0.6094 0.7679 0.2898 0.3010 0.5295 -1.8898
B1 0.11254 -0.07394 0.01623
B2 -0.06615 0.13883 -0.03602
B3 -0.03462 0.10916 0.00889
B4 0.29032 -0.14125 -0.00286
B5 0.22084 -0.17856 -0.03693
B6 -0.03936 0.08176 -0.05637
B7 0.12763 -0.14544 0.10628
B8 0.10435 0.01540 -0.14332
O1 0.01982 0.15014 -0.06984
O2 0.03525 -0.11115 0.08826
O3 0.18615 0.04007 -0.05800
O4 0.15772 -0.06927 -0.10354
O5 -0.05356 0.03588 0.06959
O6 -0.09234 -0.01024 0.11313
O7 -0.43860 0.28422 -0.08150
O8 0.04267 -0.21658 -0.03254
O9 0.13254 -0.27018 -0.03820
O10 0.00264 -0.01107 0.06625
O11 -0.29374 0.17505 -0.04608
O12 0.02940 -0.07027 0.01250
O13 0.00075 0.14879 -0.07136
O14 0.06558 -0.05862 0.04217
O15 0.16366 -0.04513 -0.09940
O16 0.12195 0.05068 -0.00337
O17 -0.36775 0.27427 -0.06035
O18 -0.00862 -0.02139 -0.07207
O19 -0.09774 -0.10922 0.08744
O20 0.01862 -0.01083 0.08674
O21 -0.36665 0.37670 -0.05317
O22 -0.07647 0.06733 0.14527
O23 0.08430 -0.19113 -0.03325
O24 0.01623 -0.10596 0.04797
Sb1 -0.18069 0.06564 0.08832
Sb2 -0.03754 -0.18552 0.08457
Sb3 0.18886 -0.01419 -0.02163
Sb4 -0.04091 -0.15930 0.03670
Sb5 0.02452 0.21950 -0.04722
Lu1 0.02837 -0.06827 0.10486
Lu2 0.01707 -0.01854 0.02441
Lu3 0.00295 0.05264 -0.06252
```

A change of one cycle is a polarisation of one electron's charge times that vector over the volume. For the strain zz the phases change by -0.00634, -0.00649, 0.02651 over 2%. Multiplying by the unstrained vectors, dividing by 475.07 Å³ and by the strain, and taking 1 e/Å² as 16.022 C/m² gives -0.003, -0.002, 0.343 C/m² along x, y and z. Here and below a 3×6 matrix has the polarisation along x, y and z as rows and the strains xx, yy, zz, yz, xz and xy as columns. With the atoms held, and averaged over the symmetry, the piezoelectric tensor e in C/m² is:

```
-0.055   0.006  -0.003   0.011  -0.035   0.098
 0.113  -0.196  -0.002   0.104   0.033   0.000
-0.121  -0.020   0.343  -0.051  -0.019   0.022
```

Real atoms don't stay put. The strain's forces on them, Λ, shift them by Φ⁻¹Λ, where Φ is the force constants, and the Born charges turn those shifts into a polarisation. The shifts, in Å for a strain of 1, are the following for one atom of each site, along x, y and z:

| Site | xx | yy | zz | yz | xz | xy |
| --- | --- | --- | --- | --- | --- | --- |
| B1 | -1.06 0.56 -0.51 | -0.43 0.12 0.19 | -0.23 -0.50 0.78 | -0.04 0.14 -0.12 | 0.12 -0.28 -0.73 | 0.13 -0.73 0.32 |
| B2 | -1.19 -0.86 0.62 | -1.21 -0.25 0.28 | 0.03 -0.20 -0.04 | 1.15 0.40 0.20 | 0.86 0.59 -0.33 | -0.57 -0.25 0.18 |
| B3 | 2.77 -0.15 0.73 | 1.04 0.46 1.06 | -0.31 -0.14 0.14 | -0.53 0.05 -0.27 | -0.54 -0.41 0.52 | 0.03 0.88 0.06 |
| B4 | 0.17 0.33 0.11 | 0.01 -1.17 0.06 | -0.19 -0.06 -0.55 | 0.12 0.55 -0.25 | -0.13 0.25 0.01 | -0.19 0.03 -0.09 |
| B5 | 0.03 0.04 -0.47 | -0.56 -0.54 0.07 | 0.18 -0.12 -1.17 | 0.30 -0.13 -0.35 | -0.10 -0.08 -0.04 | -0.33 0.27 0.03 |
| B6 | -1.75 -0.77 0.28 | 0.47 -0.68 -0.53 | -1.42 -0.39 0.45 | 0.08 -0.04 0.07 | -0.79 0.01 -0.75 | 0.00 -0.84 -0.12 |
| B7 | 0.65 0.35 -0.06 | 0.16 2.45 -0.76 | 0.62 0.83 0.92 | -0.24 -0.21 0.66 | 0.27 -0.14 0.61 | 0.45 0.35 -0.32 |
| B8 | -0.12 -0.14 0.31 | 0.50 -0.26 0.56 | 0.82 0.26 0.32 | -0.49 -0.15 0.02 | 0.64 -0.03 0.27 | 0.15 0.42 0.09 |
| O1 | -2.53 -0.69 0.31 | 0.38 0.43 -0.27 | -1.19 -0.57 -0.63 | 0.20 -0.24 0.67 | -0.66 -0.20 -1.20 | -0.16 -1.27 -0.36 |
| O2 | -2.19 1.02 -0.26 | -0.55 1.36 0.83 | 1.81 -0.25 -0.19 | -0.86 -1.20 -0.29 | 1.07 -0.75 0.50 | 0.30 0.74 0.16 |
| O3 | 1.14 -0.05 -0.30 | -0.73 -1.89 -0.05 | 1.01 0.83 -1.01 | 0.11 0.01 -0.67 | -0.24 0.03 0.78 | -0.96 0.24 -0.58 |
| O4 | 1.12 0.48 -0.70 | 0.37 3.67 -1.22 | 1.85 0.20 1.37 | 0.03 0.04 0.67 | 0.44 -1.00 1.92 | -0.14 0.66 -0.90 |
| O5 | -0.87 1.73 -0.20 | -1.09 -0.36 0.29 | -0.71 -2.96 1.23 | -0.34 -0.52 -0.76 | 0.03 -1.78 -1.07 | -0.05 -1.80 -0.05 |
| O6 | 2.27 0.04 0.41 | 0.91 0.59 0.67 | -0.66 -0.09 0.86 | -0.95 0.17 -0.08 | -0.40 -0.61 0.21 | -0.12 0.57 -0.15 |
| O7 | -0.51 1.00 0.08 | -1.18 -2.11 0.24 | -0.37 0.23 1.41 | 0.95 1.51 -0.54 | 0.98 2.01 -0.20 | -0.01 -0.68 0.02 |
| O8 | 2.14 -0.22 -0.04 | 0.74 -0.94 0.62 | -0.46 -0.08 0.28 | -0.08 0.20 -0.21 | -0.71 -0.49 0.76 | 0.14 1.19 -0.23 |
| O9 | -0.86 -0.78 0.67 | -1.50 -1.46 0.23 | -0.44 -0.37 0.09 | 1.34 0.38 -0.39 | 1.46 0.88 -0.27 | -0.94 0.01 0.12 |
| O10 | -0.66 0.14 0.24 | -0.18 0.55 -0.01 | 1.65 0.83 1.00 | 0.05 -0.47 0.62 | 0.20 0.21 -0.42 | -0.22 -0.24 0.16 |
| O11 | -2.28 -0.01 -0.93 | -0.31 0.50 -0.80 | -0.11 0.08 1.77 | 0.16 0.57 0.44 | 0.19 0.04 -0.57 | 0.85 -0.67 0.37 |
| O12 | -0.14 0.49 -0.08 | 1.19 -0.12 1.31 | 0.09 -1.74 -1.12 | -0.43 0.74 -0.81 | -0.91 -0.06 -0.22 | 0.00 0.65 0.42 |
| O13 | -2.24 -1.13 0.19 | -1.24 0.34 -0.02 | -0.62 -0.64 -1.11 | 1.39 0.46 1.18 | 0.66 0.54 -0.49 | -0.29 -0.37 0.20 |
| O14 | 3.70 0.29 0.86 | 1.46 1.12 0.92 | 0.01 -0.25 -0.96 | -0.46 -0.68 0.01 | -0.26 -0.39 0.74 | 0.01 1.32 0.24 |
| O15 | 0.13 -0.13 -0.05 | 0.23 -0.50 0.89 | 0.07 0.43 -0.07 | 0.16 0.69 -0.39 | -0.06 0.74 -0.39 | -0.12 -0.28 0.20 |
| O16 | 1.10 -0.31 0.03 | -0.55 -1.44 -0.82 | -0.44 0.75 -1.38 | 0.37 -0.11 -0.08 | -0.36 -0.52 0.63 | -0.56 0.34 -0.45 |
| O17 | -0.32 0.45 0.01 | -0.74 1.83 -0.80 | 1.89 2.14 0.22 | -0.71 -0.73 0.96 | 1.31 1.01 -0.25 | 0.88 -0.03 0.00 |
| O18 | 1.77 -0.15 0.09 | 1.08 -1.50 0.35 | -0.49 0.35 0.02 | -0.23 -0.20 0.23 | -0.10 -0.07 0.31 | 0.52 0.32 0.46 |
| O19 | 0.79 0.40 -0.37 | 0.95 1.67 -1.09 | -1.01 -0.47 1.21 | -0.17 0.12 0.22 | -0.63 -0.46 0.57 | 0.85 0.09 -0.56 |
| O20 | -1.93 -0.41 0.15 | 1.31 -0.28 -0.49 | -1.28 0.34 1.57 | -0.30 0.09 0.21 | -1.07 0.14 -1.03 | 0.47 -0.54 -0.12 |
| O21 | -0.45 0.78 -0.40 | -0.65 0.16 -0.47 | -0.22 -0.49 -0.92 | 0.15 -0.33 0.08 | 0.07 0.18 -0.44 | 0.02 -0.24 0.31 |
| O22 | 0.20 -0.90 1.24 | 0.36 -0.69 0.88 | 0.39 0.64 0.79 | -0.13 0.44 0.33 | 1.02 0.31 -0.26 | -0.26 0.11 -0.29 |
| O23 | -0.96 -0.53 -0.01 | -0.55 -2.18 -0.46 | -1.05 -0.27 1.05 | 0.14 -0.07 -0.46 | -0.05 0.29 -0.30 | -0.50 -0.66 0.17 |
| O24 | -0.61 -0.02 -0.97 | -0.06 0.49 1.36 | -0.29 -0.93 -0.95 | 0.50 0.07 -0.96 | -0.56 -0.26 -0.27 | 0.09 0.79 0.49 |
| Sb1 | -0.32 1.13 -0.11 | -1.07 2.67 -0.81 | 0.89 1.29 -1.61 | -0.46 -0.69 1.03 | -0.27 0.03 -0.31 | 1.00 -0.02 -0.13 |
| Sb2 | 2.24 -0.24 -0.54 | 1.28 -0.87 -0.06 | 1.18 0.97 -1.54 | -0.46 -0.27 -0.51 | -0.57 0.05 0.81 | -0.35 0.95 0.13 |
| Sb3 | 0.11 -0.34 -0.58 | -0.73 -2.58 -0.64 | 0.45 -1.75 0.40 | -0.25 -0.31 -1.10 | 0.38 -0.59 0.27 | -0.12 -0.61 0.13 |
| Sb4 | 3.00 -0.85 -0.05 | 0.75 0.46 -0.21 | 0.10 0.81 -1.98 | -0.10 -0.67 -0.30 | -0.83 -0.21 0.83 | -0.33 0.89 -0.03 |
| Sb5 | -2.78 0.67 -0.86 | 0.11 1.55 -1.09 | -1.45 0.41 0.27 | -0.03 0.30 0.58 | -0.50 0.16 -0.52 | 0.94 -1.07 0.18 |
| Lu1 | -0.07 -0.23 0.89 | 0.28 0.67 -0.88 | 0.54 -0.26 0.19 | -0.30 -0.55 0.53 | 0.01 -0.53 1.00 | -0.45 0.14 -0.55 |
| Lu2 | -0.11 0.01 -0.18 | -0.50 -0.21 -0.09 | -0.15 0.64 0.23 | 0.11 0.42 -0.08 | -0.07 0.56 -0.27 | -0.20 -0.35 0.06 |
| Lu3 | 0.61 -1.05 0.45 | 0.20 -1.08 0.75 | -0.46 0.51 -1.30 | 0.26 0.18 -0.10 | 0.12 0.82 -0.39 | 0.03 -0.34 0.42 |

They add this to e, in C/m²:

```
 0.731  -0.033   0.086  -0.209  -0.046  -0.184
-0.600   0.272   0.005  -0.230   0.072  -0.037
 0.550   0.069  -1.152  -0.130   0.080   0.005
```

So the whole tensor is:

```
 0.677  -0.027   0.083  -0.198  -0.080  -0.086
-0.487   0.076   0.004  -0.126   0.105  -0.038
 0.429   0.049  -0.809  -0.180   0.062   0.026
```

Its largest entry has a size of 0.81 ± 0.01 C/m². Worked out again, it changes by 0.002 with every frequency raised by 0.01%, as the tests moved the first frozen mode, with its noise added in quadrature; by 0.007 with the Born charges raised by the program's estimate of their error. In quadrature those give 0.008. With the field's response in HSE06 instead it is 0.81 C/m², which the error bar leaves out.

The same shifts lower the elastic constants by ΛᵀΦ⁻¹Λ/V, from a mean of 305.5 GPa for C₁₁, C₂₂ and C₃₃ with the atoms held to 109.3. At zero field, in GPa, they are:

```
 93.9   30.3   53.5  -16.6    6.8    4.9
 30.3  102.9   66.4   22.7    5.9  -12.5
 53.5   66.4  131.1    1.2   -0.8   -2.4
-16.6   22.7    1.2   70.0  -14.9   -5.9
  6.8    5.9   -0.8  -14.9   49.9  -16.5
  4.9  -12.5   -2.4   -5.9  -16.5   40.8
```

The response to a stress is d = e C⁻¹, in pC/N:

```
  9.62   -1.42   -2.71   -1.72   -5.38   -6.28
 -8.18    2.78    2.04   -4.12    2.11    1.30
  9.78    7.20  -13.80   -2.87   -2.19   -0.46
```

Over all directions, the largest longitudinal coefficient, the charge on two faces for a force across them, is 14.0 ± 0.3 pC/N, along (-0.08, -0.01, -1.00). Worked out again, it changes by 0.20 with every frequency raised by 0.01%, as the tests moved the first frozen mode, with its noise added in quadrature; by 0.12 with the Born charges raised by the program's estimate of their error. In quadrature those give 0.23. With the field's response in HSE06 instead it is 14.0 pC/N, which the error bar leaves out. The strained cells' mesh, cutoff and step weren't tested, and aren't in these error bars. In Kelvin's form, which doubles the shear constants, the lowest eigenvalue of the elastic constants is 38.8 GPa.

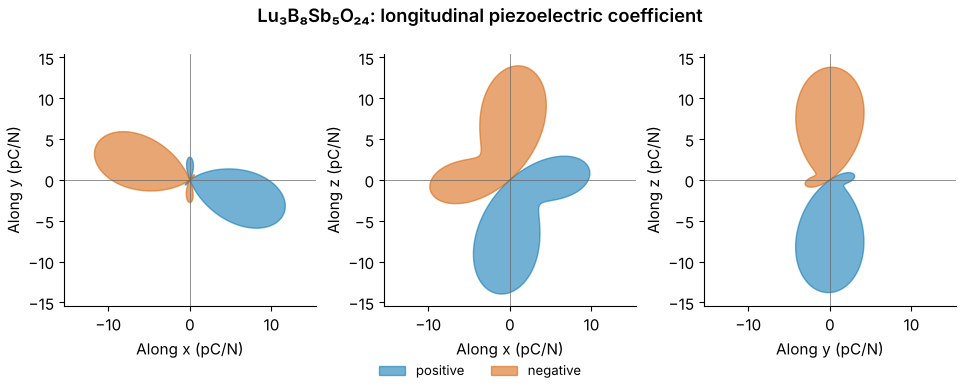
The longitudinal piezoelectric coefficient of polymorph S11 of Lu3B8Sb5O24 in the three Cartesian planes. The distance from the centre is its size along that direction, and the colour its sign. A plane that looks empty has almost none.

## Polarisation

The point group 1 is polar. A polarisation has a meaning only against a non-polar reference, and the nearest centrosymmetric arrangement that was found in this cell needs an atom to move by 0.62 Å, so none is given.

## Second harmonics

Third-order perturbation theory in r²SCAN gives the electrons' static second-order susceptibility, half of which is the second-harmonic tensor. In pm/V, with the harmonic's polarisation as rows and the pump's pairs xx, yy, zz, yz, xz and xy as columns, it returned the susceptibility:

```
-2.7604  -0.2536  -0.3823  -0.4658   0.4930  -0.2903
-0.2903   0.6548   2.1171  -0.2600  -0.4658  -0.2536
 0.4930  -0.2600   1.0899   2.1171  -0.3823  -0.4658
```

Halved and averaged over the symmetry, that is:

```
-1.380  -0.127  -0.191  -0.233   0.247  -0.145
-0.145   0.327   1.059  -0.130  -0.233  -0.127
 0.247  -0.130   0.545   1.059  -0.191  -0.233
```

The largest static second-harmonic coefficient is d₁₁ = -1.3802 ± 0.0009 pm/V, and the root mean square for a powder is 1.03. That error bar is the program's own estimate, and leaves out the cutoff and the relaxation's tolerance, which can matter more. These are the limits at long wavelength. The indices' dispersion, which decides whether the phases can be matched, isn't included.

The error bars are numerical, and rounded up. They leave out the functional's own error, which is usually the larger, and all effects of temperature.

These are this log's own runs. The modes and the unstrained crystal's tensors are from those of the earlier logs, whose wall times name their builds.

```
Our DFT code, r²SCAN+rVV10, the stress and forces of a strained cell: 40 atoms (P1 at rest), 4×4×4 k-points, 500 eV, 16 s (median of 12 runs) on one NVIDIA H100 GPU
```

## Limits

All values are at 0 K, for a single domain.
